# Photoelasticity: Be2VBr8, polymorph S69

The nominal charges in Be2VBr8 are Be +2, V +4 and Br -1.

The modes are from r²SCAN+rVV10 with a Hubbard U of 4.66 eV on V, and the response to a field from HSE06, in our DFT code. The log of the vibrations tells of the spins and the U.

A strain changes the refractive indices. The photoelastic tensor p is the slope of the inverse of ε∞ against the strain.

The relaxed cell was strained in each of the six ways, in both senses, with the atoms held at their fractional places. The stress in GPa, positive in tension, and the forces in eV/Å are from r²SCAN+rVV10 with a Hubbard U of 4.66 eV on V on a mesh of 7×6×4 k-points. ε∞ is from HSE06 on a mesh of 3×3×2. Shears are engineering strains, and tensors are listed as xx, yy, zz, yz, xz and xy. Our DFT code returned:

```
strain xx +1%
stress 0.6144 0.2972 0.1260 0.0000 -0.1337 0.0000
ε∞ 3.343019 3.387089 3.242493 0.002798 0.027158 0.001718
Be1 0.00000 -0.04441 0.00000
Be2 0.00000 0.04460 0.00000
V1 0.00000 -0.14429 0.00000
Br1 -0.12465 0.08259 0.03819
Br2 0.01014 -0.01196 0.00540
Br3 0.12465 0.08259 -0.03819
Br4 -0.01014 -0.01196 -0.00540
Br5 -0.01751 0.00112 -0.02118
Br6 0.15345 0.00030 -0.04624
Br7 0.01751 0.00112 0.02118
Br8 -0.15345 0.00030 0.04624

strain xx -1%
stress -0.6554 -0.3255 -0.1283 0.0000 0.1574 0.0000
ε∞ 3.379348 3.427373 3.278764 0.002938 0.027497 0.001726
Be1 0.00000 0.05241 0.00000
Be2 0.00000 -0.05250 0.00000
V1 0.00000 0.15733 0.00000
Br1 0.13286 -0.08979 -0.04087
Br2 -0.00930 0.01189 -0.00754
Br3 -0.13286 -0.08979 0.04087
Br4 0.00930 0.01189 0.00754
Br5 0.01824 -0.00097 0.01639
Br6 -0.16160 0.00025 0.04862
Br7 -0.01824 -0.00097 -0.01639
Br8 0.16160 0.00025 -0.04862

strain yy +1%
stress 0.2996 0.5651 0.2925 0.0000 0.0141 0.0000
ε∞ 3.343768 3.399888 3.242129 0.002834 0.030081 0.001656
Be1 0.00000 0.00260 0.00000
Be2 0.00000 -0.00223 0.00000
V1 0.00000 -0.00347 0.00000
Br1 -0.06263 0.05348 0.01836
Br2 0.02044 -0.05174 0.06308
Br3 0.06263 0.05348 -0.01837
Br4 -0.02044 -0.05174 -0.06308
Br5 -0.02407 -0.00058 -0.08016
Br6 0.07673 0.00039 -0.02806
Br7 0.02407 -0.00058 0.08016
Br8 -0.07673 0.00039 0.02806

strain yy -1%
stress -0.3231 -0.5884 -0.3069 0.0000 -0.0067 0.0000
ε∞ 3.378328 3.414301 3.279579 0.002903 0.025010 0.001792
Be1 0.00000 0.00058 0.00000
Be2 0.00000 -0.00084 0.00000
V1 0.00000 0.00326 0.00000
Br1 0.06621 -0.05440 -0.01887
Br2 -0.02045 0.05190 -0.06772
Br3 -0.06621 -0.05440 0.01887
Br4 0.02045 0.05190 0.06772
Br5 0.02640 0.00080 0.07980
Br6 -0.08206 0.00020 0.02845
Br7 -0.02640 0.00080 -0.07980
Br8 0.08206 0.00020 -0.02845

strain zz +1%
stress 0.1222 0.2858 0.6397 0.0000 0.1312 0.0000
ε∞ 3.344023 3.386376 3.248200 0.002797 0.024155 0.001685
Be1 0.00000 0.04718 0.00000
Be2 0.00000 -0.04693 0.00000
V1 0.00000 0.14742 0.00000
Br1 -0.01063 0.01090 0.00494
Br2 0.02820 -0.08331 0.13400
Br3 0.01063 0.01090 -0.00494
Br4 -0.02820 -0.08331 -0.13400
Br5 -0.04349 -0.00172 -0.15729
Br6 0.01983 0.00028 -0.01525
Br7 0.04349 -0.00172 0.15729
Br8 -0.01983 0.00028 0.01525

strain zz -1%
stress -0.1321 -0.3136 -0.6772 0.0000 -0.1362 0.0000
ε∞ 3.377681 3.428054 3.273617 0.002949 0.031491 0.001766
Be1 0.00000 -0.04866 0.00000
Be2 0.00000 0.04855 0.00000
V1 0.00000 -0.16023 0.00000
Br1 0.01252 -0.01196 -0.00463
Br2 -0.02947 0.08994 -0.14408
Br3 -0.01253 -0.01196 0.00463
Br4 0.02947 0.08994 0.14408
Br5 0.04804 0.00199 0.15979
Br6 -0.02082 0.00020 0.01371
Br7 -0.04804 0.00199 -0.15979
Br8 0.02082 0.00020 -0.01371

strain yz +2%
stress -0.0078 -0.0241 -0.0240 0.6506 -0.0011 0.0061
ε∞ 3.361339 3.407816 3.260945 0.007467 0.027367 0.000558
Be1 0.06007 -0.00463 0.06557
Be2 -0.05813 0.00476 -0.08487
V1 0.18545 -0.00970 0.32437
Br1 -0.04946 0.04167 0.03007
Br2 -0.04417 0.14764 -0.20122
Br3 -0.05139 -0.04272 0.02969
Br4 -0.04069 -0.13785 -0.18248
Br5 0.00363 -0.16224 0.01253
Br6 -0.00384 -0.05568 0.00355
Br7 -0.00162 0.16267 0.00034
Br8 0.00015 0.05609 0.00246

strain yz -2%
stress -0.0078 -0.0241 -0.0240 -0.6506 -0.0011 -0.0061
ε∞ 3.361079 3.407280 3.260666 -0.001791 0.027601 0.002915
Be1 -0.06007 -0.00463 -0.06557
Be2 0.05813 0.00476 0.08487
V1 -0.18545 -0.00970 -0.32437
Br1 0.05139 -0.04272 -0.02969
Br2 0.04069 -0.13785 0.18248
Br3 0.04946 0.04167 -0.03007
Br4 0.04417 0.14764 0.20122
Br5 0.00161 0.16267 -0.00034
Br6 -0.00015 0.05609 -0.00246
Br7 -0.00363 -0.16224 -0.01253
Br8 0.00384 -0.05567 -0.00355

strain xz +2%
stress -0.2972 0.0107 0.2656 0.0000 0.3207 0.0000
ε∞ 3.357349 3.410368 3.254513 0.002610 0.033117 0.002117
Be1 0.00000 0.07660 0.00000
Be2 0.00000 -0.07671 0.00000
V1 0.00000 0.18858 0.00000
Br1 0.07937 -0.04730 -0.04403
Br2 0.03005 -0.04954 0.06668
Br3 -0.07937 -0.04730 0.04403
Br4 -0.03005 -0.04954 -0.06668
Br5 -0.05048 0.00306 -0.09876
Br6 -0.09681 -0.00045 0.05503
Br7 0.05048 0.00306 0.09876
Br8 0.09681 -0.00045 -0.05503

strain xz -2%
stress 0.2844 -0.0311 -0.2686 0.0000 -0.3119 0.0000
ε∞ 3.364652 3.405172 3.267911 0.003060 0.021769 0.001344
Be1 0.00000 -0.07384 0.00000
Be2 0.00000 0.07404 0.00000
V1 0.00000 -0.18822 0.00000
Br1 -0.07591 0.04518 0.04511
Br2 -0.02885 0.05063 -0.06984
Br3 0.07590 0.04518 -0.04511
Br4 0.02885 0.05063 0.06984
Br5 0.05180 -0.00277 0.09733
Br6 0.09274 0.00098 -0.05599
Br7 -0.05180 -0.00277 -0.09733
Br8 -0.09274 0.00098 0.05599

strain xy +2%
stress -0.0277 -0.0247 -0.0047 0.0061 0.0098 0.6480
ε∞ 3.361564 3.407602 3.260586 0.001661 0.027822 -0.001355
Be1 -0.07283 0.00774 0.05073
Be2 0.07603 -0.00775 -0.06665
V1 -0.30721 0.00983 0.21595
Br1 0.18766 -0.14651 -0.06093
Br2 -0.02517 0.04194 -0.05548
Br3 0.16971 0.13573 -0.05589
Br4 -0.02600 -0.04175 -0.05276
Br5 0.00268 -0.05311 0.00807
Br6 -0.01102 0.16388 0.00529
Br7 -0.00061 0.05329 0.00996
Br8 0.00675 -0.16330 0.00172

strain xy -2%
stress -0.0277 -0.0247 -0.0047 -0.0060 0.0098 -0.6480
ε∞ 3.361783 3.407895 3.260876 0.004088 0.027977 0.004810
Be1 0.07283 0.00774 -0.05073
Be2 -0.07603 -0.00775 0.06665
V1 0.30720 0.00984 -0.21595
Br1 -0.16971 0.13573 0.05589
Br2 0.02600 -0.04175 0.05276
Br3 -0.18766 -0.14651 0.06093
Br4 0.02518 0.04194 0.05548
Br5 0.00061 0.05329 -0.00996
Br6 -0.00675 -0.16330 -0.00172
Br7 -0.00268 -0.05311 -0.00807
Br8 0.01102 0.16388 -0.00529
```

For the strain xx, ε∞ xx has the slope (3.343019 − 3.379348)/0.02 = -1.8164. The slope of the inverse is −ε∞⁻¹ (slope) ε∞⁻¹. Here and for the indices, ε∞ is the unstrained one of the permittivity's run, from a mesh of 3×3×2, whose xx, yy, zz, yz, xz and xy are 3.3605, 3.4068, 3.2603, 0.0000, 0.0276, 0.0000. With the light's pairs xx, yy, zz, yz, xz and xy as rows and the strains as columns, and averaged over the symmetry, p with the atoms held is:

```
 0.161   0.153   0.148   0.000   0.017   0.000
 0.174   0.062   0.180   0.000  -0.011   0.000
 0.171   0.177   0.119   0.000   0.032   0.000
 0.000   0.000   0.000  -0.021   0.000   0.005
-0.001  -0.026   0.031   0.000  -0.026   0.000
 0.000   0.000   0.000   0.005   0.000   0.013
```

The strain's forces shift the atoms by the inverse of the force constants times those forces, and the Raman tensors turn the shifts into a further change of ε∞, 4π/V times their product. That adds:

```
 0.258   0.171   0.139   0.000  -0.011   0.000
 0.129   0.145   0.102   0.000   0.013   0.000
 0.116   0.145   0.248   0.000  -0.006   0.000
 0.000   0.000   0.000   0.062   0.000  -0.007
 0.002   0.017  -0.006   0.000   0.061   0.000
 0.000   0.000   0.000   0.005   0.000   0.055
```

So the whole tensor is:

```
 0.419   0.325   0.288   0.000   0.006   0.000
 0.302   0.207   0.282   0.000   0.002   0.000
 0.287   0.322   0.367   0.000   0.025   0.000
 0.000   0.000   0.000   0.041   0.000  -0.001
 0.000  -0.009   0.026   0.000   0.035   0.000
 0.000   0.000   0.000   0.010   0.000   0.068
```

The strain zz was repeated from a mesh of 5×4×2, which returned these values of ε∞ for its two senses:

```
3.361078 3.413948 3.252372 0.003076 0.026092 0.001572
3.394522 3.456282 3.277929 0.003262 0.033412 0.001610
```

Its largest entry is p₁₁ = 0.419. The entries with the atoms held miss the crystal's symmetry by up to 0.0017, the tests of the frequencies move the ions' part by up to 0.0003, and an error of 3% in every Raman tensor, half of the largest change that the finer mesh made in a tensor's square, by up to 0.0084. That repeat moves its column by up to 0.0028. In quadrature, and rounded up, that is ±0.010. The cutoff and the size of the strains weren't tested.

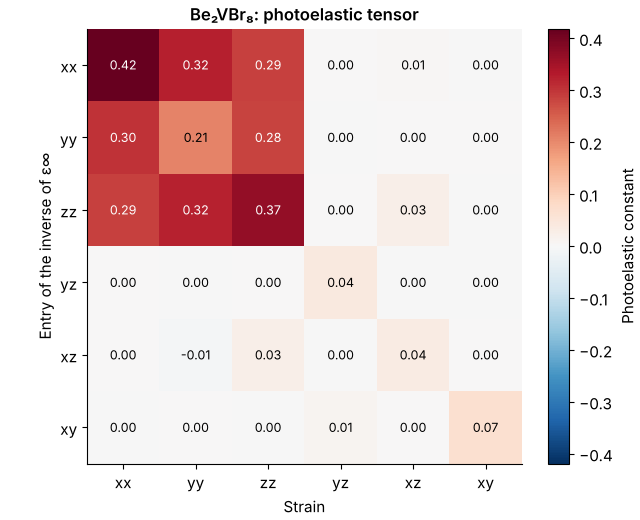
The photoelastic constants of polymorph S69 of Be2VBr8, with the atoms free: the change of each entry of the inverse of ε∞ for each strain.

The same stresses and forces give the elastic constants in GPa, with the atoms free:

```
17.5   6.0   4.9   0.0  -1.9   0.0
 6.0  33.5   4.6   0.0   1.4   0.0
 4.9   4.6  17.7   0.0   1.7   0.0
 0.0   0.0   0.0   5.8   0.0   0.7
-1.9   1.4   1.7   0.0   5.2   0.0
 0.0   0.0   0.0   0.7   0.0   6.7
```

Their inverse gives the strains for a pressure of 1 GPa as -3.9284, -1.7232, -4.1600, 0.0000, 0.3718, 0.0000%. Through p, ε∞ then changes by 0.38415, 0.31521 and 0.34042 along x, y and z, and over 2n that is 0.10478, 0.08539 and 0.09427 in the index for each GPa.

Sound bends light in proportion to n⁶p²/ρv³. The density ρ is 3637 kg/m³, and the speed v of a compression along each axis, taken as √(C/ρ) with that axis's own constant, is 2193, 3035 and 2206 m/s. With the light's polarisation as rows and the sound's direction as columns, the figures in 10⁻¹⁵ s³/kg are:

```
173.70   39.37   80.42
 94.20   16.61   80.52
 74.53   35.26  119.72
```

That leaves out the coupling to shear waves along an axis of low symmetry.

The error bars are numerical, and rounded up. They leave out the functional's own error, which is usually the larger, and all effects of temperature.

```
Our DFT code, r²SCAN+rVV10+U with spin, the stress and forces of a strained cell: 11 atoms (C2 at rest), 7×6×4 k-points, 500 eV, 10 s (median of 12 runs) on one NVIDIA GB200 GPU
Our DFT code, HSE06 with spin, ε∞ of a strained cell: 11 atoms (C2 at rest), 3×3×2 k-points, 500 eV, 48 s (median of 12 runs) on one NVIDIA GB200 GPU
Our DFT code, HSE06 with spin, ε∞ of a strained cell, from a finer mesh: 11 atoms (C2 at rest), 5×4×2 k-points, 500 eV, 95 s (median of 2 runs) on one NVIDIA GB200 GPU
```
